# Local structure and the atoms' vibrations: Rb2Sr2AsN, polymorph F1

The nominal charges in Rb2Sr2AsN are Rb +1, Sr +2, As -3 and N -3.

The phonons here are calculated in the learned interatomic potential that was used for the structure search.

Total scattering and X-ray absorption fine structure see distances between atoms, blurred by vibration. Neighbours tend to move together, so the blur is less than their separate motions would give. For two atoms joined by the unit vector d, the mean square relative displacement is σ² = d·U₁·d + d·U₂·d − 2⟨(d·u₁)(d·u₂)⟩, where U is an atom's own mean square displacement and the last term is summed over all the phonons with their phases.

Polymorph F1's values are those of ordering F1-1 (P-1, 48 atoms) alone. It stands for 100% of the weight at 300 K, which is its own and that of any other orderings that weren't calculated and are assigned to it. It is periodic, so disorder among the sites isn't included.

## Polymorph F1

The phonons are the learned potential's, from a supercell of 1056 atoms and a mesh of 12×6×6 wave vectors. Distances are those of its static structure, with no thermal expansion.

### Near contacts

Each row is a set of contacts that symmetry makes equal, in the first shell of its two elements. Two elements are listed if their shortest distance is within 1.25 times the larger of their nearest-neighbour distances. A shell ends at the widest gap in their distances that begins within 1.35 times the shortest. σ² is in Å². The last column is the share of the two atoms' separate motion at 300 K that their moving together removes.

| Pair | Length (Å) | In the primitive cell | σ² at 20 K | σ² at 100 K | σ² at 200 K | σ² at 300 K | σ² at 450 K | σ² at 600 K | Correlation |
| --- | --- | --- | --- | --- | --- | --- | --- | --- | --- |
| N–N | 1.243 | 2 | 0.0017 | 0.0017 | 0.0017 | 0.0017 | 0.0018 | 0.0019 | 94% |
| Rb–N | 3.133 | 2 | 0.0079 | 0.0127 | 0.0214 | 0.0308 | 0.0453 | 0.0600 | 47% |
| Rb–N | 3.167 | 2 | 0.0083 | 0.0137 | 0.0234 | 0.0339 | 0.0499 | 0.0661 | 45% |
| Rb–N | 3.176 | 2 | 0.0071 | 0.0115 | 0.0192 | 0.0275 | 0.0404 | 0.0535 | 49% |
| Rb–N | 3.266 | 2 | 0.0082 | 0.0152 | 0.0265 | 0.0384 | 0.0568 | 0.0753 | 44% |
| Sr–N | 2.456 | 2 | 0.0041 | 0.0044 | 0.0055 | 0.0070 | 0.0097 | 0.0125 | 76% |
| Sr–N | 2.465 | 2 | 0.0041 | 0.0044 | 0.0055 | 0.0071 | 0.0098 | 0.0127 | 76% |
| Sr–N | 2.484 | 2 | 0.0032 | 0.0035 | 0.0045 | 0.0058 | 0.0081 | 0.0104 | 78% |
| Sr–N | 2.485 | 2 | 0.0044 | 0.0047 | 0.0059 | 0.0076 | 0.0106 | 0.0137 | 74% |
| Sr–N | 2.490 | 2 | 0.0032 | 0.0036 | 0.0046 | 0.0060 | 0.0083 | 0.0107 | 78% |
| Sr–N | 2.497 | 2 | 0.0044 | 0.0047 | 0.0059 | 0.0076 | 0.0105 | 0.0135 | 81% |
| Sr–N | 2.499 | 2 | 0.0044 | 0.0046 | 0.0058 | 0.0074 | 0.0103 | 0.0133 | 83% |
| Sr–N | 2.539 | 2 | 0.0045 | 0.0049 | 0.0064 | 0.0083 | 0.0116 | 0.0151 | 67% |
| Sr–N | 2.559 | 2 | 0.0044 | 0.0050 | 0.0066 | 0.0087 | 0.0122 | 0.0158 | 68% |
| Sr–N | 2.561 | 2 | 0.0044 | 0.0050 | 0.0066 | 0.0087 | 0.0122 | 0.0158 | 68% |
| Sr–N | 2.594 | 2 | 0.0047 | 0.0054 | 0.0073 | 0.0098 | 0.0138 | 0.0179 | 60% |
| Sr–N | 2.680 | 2 | 0.0051 | 0.0057 | 0.0076 | 0.0102 | 0.0144 | 0.0188 | 78% |
| Sr–N | 2.690 | 2 | 0.0052 | 0.0058 | 0.0079 | 0.0106 | 0.0151 | 0.0197 | 77% |
| Sr–N | 2.768 | 2 | 0.0055 | 0.0062 | 0.0086 | 0.0117 | 0.0167 | 0.0218 | 57% |
| Sr–N | 2.772 | 2 | 0.0055 | 0.0063 | 0.0087 | 0.0118 | 0.0168 | 0.0220 | 56% |
| Sr–N | 2.782 | 2 | 0.0066 | 0.0091 | 0.0143 | 0.0202 | 0.0295 | 0.0388 | 34% |
| Sr–N | 2.850 | 2 | 0.0062 | 0.0077 | 0.0116 | 0.0161 | 0.0232 | 0.0306 | 46% |
| Sr–N | 2.851 | 2 | 0.0063 | 0.0077 | 0.0116 | 0.0161 | 0.0233 | 0.0306 | 47% |
| Rb–As | 3.368 | 2 | 0.0042 | 0.0073 | 0.0131 | 0.0192 | 0.0285 | 0.0379 | 69% |
| Rb–As | 3.393 | 2 | 0.0044 | 0.0081 | 0.0147 | 0.0216 | 0.0322 | 0.0428 | 72% |
| Rb–As | 3.399 | 2 | 0.0044 | 0.0079 | 0.0144 | 0.0211 | 0.0314 | 0.0418 | 68% |
| Rb–As | 3.433 | 2 | 0.0047 | 0.0091 | 0.0167 | 0.0246 | 0.0366 | 0.0487 | 69% |
| Rb–As | 3.655 | 2 | 0.0069 | 0.0183 | 0.0352 | 0.0523 | 0.0782 | 0.1042 | 27% |
| Rb–As | 3.673 | 2 | 0.0078 | 0.0220 | 0.0425 | 0.0633 | 0.0946 | 0.1260 | 21% |
| Rb–As | 3.715 | 2 | 0.0077 | 0.0223 | 0.0431 | 0.0642 | 0.0960 | 0.1279 | 20% |
| Rb–As | 3.796 | 2 | 0.0089 | 0.0273 | 0.0531 | 0.0792 | 0.1185 | 0.1579 | 16% |
| Rb–As | 3.854 | 2 | 0.0075 | 0.0208 | 0.0402 | 0.0598 | 0.0894 | 0.1191 | 21% |
| Rb–As | 3.888 | 2 | 0.0072 | 0.0201 | 0.0388 | 0.0578 | 0.0865 | 0.1151 | 20% |
| Rb–As | 3.908 | 2 | 0.0071 | 0.0188 | 0.0361 | 0.0537 | 0.0803 | 0.1070 | 18% |
| Rb–As | 4.015 | 2 | 0.0077 | 0.0214 | 0.0414 | 0.0617 | 0.0923 | 0.1229 | 5% |
| Rb–As | 4.040 | 2 | 0.0139 | 0.0522 | 0.1028 | 0.1539 | 0.2305 | 0.3072 | −11% |
| Rb–As | 4.051 | 2 | 0.0138 | 0.0513 | 0.1012 | 0.1513 | 0.2267 | 0.3022 | −11% |
| Rb–As | 4.189 | 2 | 0.0093 | 0.0294 | 0.0573 | 0.0855 | 0.1280 | 0.1705 | −5% |
| Rb–As | 4.204 | 2 | 0.0091 | 0.0275 | 0.0536 | 0.0800 | 0.1197 | 0.1594 | −4% |
| Rb–As | 4.344 | 2 | 0.0124 | 0.0434 | 0.0854 | 0.1277 | 0.1912 | 0.2548 | −16% |
| Rb–As | 4.359 | 2 | 0.0110 | 0.0369 | 0.0724 | 0.1082 | 0.1620 | 0.2159 | −12% |
| Rb–As | 4.463 | 2 | 0.0101 | 0.0334 | 0.0653 | 0.0975 | 0.1460 | 0.1945 | −7% |
| Rb–As | 4.543 | 2 | 0.0095 | 0.0307 | 0.0599 | 0.0894 | 0.1339 | 0.1784 | −5% |
| Sr–As | 3.054 | 2 | 0.0028 | 0.0038 | 0.0063 | 0.0091 | 0.0133 | 0.0176 | 79% |
| Sr–As | 3.056 | 2 | 0.0029 | 0.0039 | 0.0064 | 0.0092 | 0.0135 | 0.0178 | 81% |
| Sr–As | 3.061 | 2 | 0.0028 | 0.0037 | 0.0060 | 0.0086 | 0.0126 | 0.0167 | 77% |
| Sr–As | 3.073 | 2 | 0.0029 | 0.0039 | 0.0064 | 0.0092 | 0.0136 | 0.0179 | 77% |
| Sr–As | 3.100 | 2 | 0.0030 | 0.0043 | 0.0072 | 0.0104 | 0.0154 | 0.0204 | 74% |
| Sr–As | 3.103 | 2 | 0.0030 | 0.0041 | 0.0068 | 0.0098 | 0.0145 | 0.0192 | 75% |
| Sr–As | 3.114 | 2 | 0.0031 | 0.0043 | 0.0073 | 0.0105 | 0.0155 | 0.0205 | 73% |
| Sr–As | 3.115 | 2 | 0.0030 | 0.0042 | 0.0070 | 0.0102 | 0.0150 | 0.0198 | 74% |
| Sr–As | 3.116 | 2 | 0.0031 | 0.0046 | 0.0077 | 0.0112 | 0.0165 | 0.0219 | 77% |
| Sr–As | 3.118 | 2 | 0.0030 | 0.0042 | 0.0071 | 0.0102 | 0.0151 | 0.0200 | 73% |
| Sr–As | 3.178 | 2 | 0.0033 | 0.0052 | 0.0089 | 0.0130 | 0.0192 | 0.0255 | 67% |
| Sr–As | 3.209 | 2 | 0.0034 | 0.0054 | 0.0094 | 0.0136 | 0.0202 | 0.0268 | 66% |
| Sr–As | 3.242 | 2 | 0.0036 | 0.0060 | 0.0106 | 0.0154 | 0.0229 | 0.0303 | 61% |
| Sr–As | 3.253 | 2 | 0.0036 | 0.0055 | 0.0097 | 0.0141 | 0.0208 | 0.0277 | 60% |
| Sr–As | 3.256 | 2 | 0.0037 | 0.0058 | 0.0101 | 0.0148 | 0.0219 | 0.0291 | 60% |
| Sr–As | 3.291 | 2 | 0.0038 | 0.0065 | 0.0116 | 0.0171 | 0.0253 | 0.0336 | 56% |
| Rb–Sr | 3.640 | 2 | 0.0046 | 0.0096 | 0.0179 | 0.0264 | 0.0394 | 0.0524 | 71% |
| Rb–Sr | 3.687 | 2 | 0.0051 | 0.0121 | 0.0229 | 0.0340 | 0.0508 | 0.0676 | 61% |
| Rb–Sr | 3.710 | 2 | 0.0048 | 0.0103 | 0.0193 | 0.0286 | 0.0427 | 0.0568 | 61% |
| Rb–Sr | 3.764 | 2 | 0.0050 | 0.0108 | 0.0202 | 0.0299 | 0.0446 | 0.0594 | 66% |
| Rb–Sr | 3.786 | 2 | 0.0048 | 0.0107 | 0.0202 | 0.0299 | 0.0445 | 0.0593 | 47% |
| Rb–Sr | 3.841 | 2 | 0.0049 | 0.0110 | 0.0207 | 0.0306 | 0.0457 | 0.0608 | 44% |
| Rb–Sr | 3.845 | 2 | 0.0051 | 0.0116 | 0.0218 | 0.0324 | 0.0483 | 0.0643 | 45% |
| Rb–Sr | 3.856 | 2 | 0.0049 | 0.0108 | 0.0202 | 0.0299 | 0.0446 | 0.0593 | 51% |
| Rb–Sr | 3.871 | 2 | 0.0055 | 0.0141 | 0.0268 | 0.0399 | 0.0596 | 0.0793 | 45% |
| Rb–Sr | 3.911 | 2 | 0.0053 | 0.0123 | 0.0233 | 0.0345 | 0.0515 | 0.0686 | 48% |
| Rb–Sr | 3.930 | 2 | 0.0061 | 0.0168 | 0.0323 | 0.0481 | 0.0719 | 0.0958 | 42% |
| Rb–Sr | 3.983 | 2 | 0.0055 | 0.0139 | 0.0264 | 0.0392 | 0.0585 | 0.0779 | 38% |
| Rb–Sr | 4.004 | 2 | 0.0064 | 0.0170 | 0.0327 | 0.0486 | 0.0727 | 0.0968 | 47% |
| Rb–Sr | 4.072 | 2 | 0.0060 | 0.0155 | 0.0296 | 0.0440 | 0.0658 | 0.0876 | 49% |
| Rb–Sr | 4.114 | 2 | 0.0061 | 0.0159 | 0.0305 | 0.0453 | 0.0677 | 0.0902 | 46% |
| Rb–Sr | 4.154 | 2 | 0.0078 | 0.0239 | 0.0464 | 0.0693 | 0.1036 | 0.1380 | 34% |

Where a shell is narrow, a measurement sees its thermal σ² and the static variance of its lengths added together. By kind, and split at any gap of over 0.2 Å, these are:

| Pair | Contacts in the primitive cell | Mean length (Å) | Static variance (Å²) | Thermal σ² at 20 K (Å²) | At 300 K | Range of lengths (Å) | Range of σ² at 300 K |
| --- | --- | --- | --- | --- | --- | --- | --- |
| N–N | 2 | 1.243 | 0.0000 | 0.0017 | 0.0017 | 1.243 to 1.243 | 0.0017 to 0.0017 |
| Rb–N | 8 | 3.185 | 0.0024 | 0.0079 | 0.0327 | 3.133 to 3.266 | 0.0275 to 0.0384 |
| Sr–N | 36 | 2.612 | 0.0185 | 0.0048 | 0.0100 | 2.456 to 2.851 | 0.0058 to 0.0202 |
| Rb–As from 3.37 Å | 8 | 3.398 | 0.0005 | 0.0044 | 0.0217 | 3.368 to 3.433 | 0.0192 to 0.0246 |
| Rb–As from 3.65 Å | 32 | 4.044 | 0.0749 | 0.0094 | 0.0866 | 3.655 to 4.543 | 0.0523 to 0.1539 |
| Sr–As | 32 | 3.146 | 0.0060 | 0.0032 | 0.0116 | 3.054 to 3.291 | 0.0086 to 0.0171 |
| Rb–Sr | 32 | 3.885 | 0.0216 | 0.0055 | 0.0382 | 3.640 to 4.154 | 0.0264 to 0.0693 |

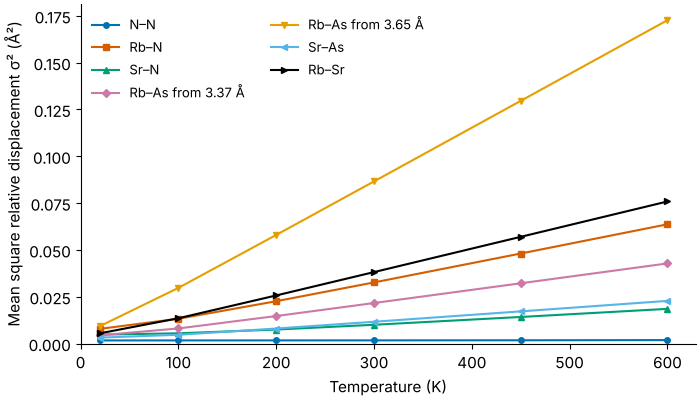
The mean σ² of each kind of near contact in F1. A stiff bond has a small value that rises slowly.

### Pair distribution

Every pair within 13.5 Å adds a Gaussian of variance σ² at its distance. With ρᵢⱼ(r) the pairs of two elements per Å and per atom, each counted from both of its atoms, ρ the atoms per Å³ and w an element's weight, G(r) = Σ wᵢ·wⱼ·ρᵢⱼ(r)/(⟨w⟩²·r) − 4πr·ρ. Here ρ = 1/39.968. For X-rays w is taken as the atomic number, and for neutrons it is the natural element's scattering length in pymatgen's table. At 300 K, in 1/Å²:

| r (Å) | X-rays | neutrons |
| --- | --- | --- |
| 1.20 | −0.36 | 0.25 |
| 1.30 | −0.40 | −0.02 |
| 1.40 | −0.44 | −0.44 |
| 1.50 | −0.47 | −0.47 |
| 1.60 | −0.50 | −0.50 |
| 1.70 | −0.53 | −0.53 |
| 1.80 | −0.57 | −0.57 |
| 1.90 | −0.60 | −0.60 |
| 2.00 | −0.63 | −0.63 |
| 2.10 | −0.66 | −0.66 |
| 2.20 | −0.69 | −0.68 |
| 2.30 | −0.69 | −0.56 |
| 2.40 | −0.53 | 0.28 |
| 2.50 | −0.36 | 1.17 |
| 2.60 | −0.50 | 0.65 |
| 2.70 | −0.63 | 0.15 |
| 2.80 | −0.68 | −0.08 |
| 2.90 | −0.53 | −0.20 |
| 3.00 | 0.18 | 0.16 |
| 3.10 | 0.81 | 0.58 |
| 3.20 | 0.55 | 0.43 |
| 3.30 | 0.12 | 0.10 |
| 3.40 | 0.11 | 0.05 |
| 3.50 | 0.54 | 0.36 |
| 3.60 | 0.90 | 0.74 |
| 3.70 | 0.91 | 0.78 |
| 3.80 | 0.86 | 0.47 |
| 3.90 | 0.86 | 0.35 |
| 4.00 | 0.88 | 0.44 |
| 4.10 | 0.87 | 0.54 |
| 4.20 | 0.75 | 0.62 |
| 4.30 | 0.57 | 0.60 |
| 4.40 | 0.34 | 0.37 |
| 4.50 | 0.10 | 0.08 |
| 4.60 | −0.12 | −0.09 |
| 4.70 | −0.29 | −0.12 |
| 4.80 | −0.37 | −0.05 |
| 4.90 | −0.39 | 0.00 |
| 5.00 | −0.43 | −0.12 |
| 5.10 | −0.47 | −0.27 |
| 5.20 | −0.39 | −0.28 |
| 5.30 | −0.20 | −0.16 |
| 5.40 | 0.01 | 0.00 |
| 5.50 | 0.04 | 0.07 |
| 5.60 | −0.09 | 0.04 |
| 5.70 | −0.19 | −0.01 |
| 5.80 | −0.11 | 0.11 |
| 5.90 | 0.09 | 0.42 |
| 6.00 | 0.28 | 0.84 |
| 6.10 | 0.34 | 1.17 |
| 6.20 | 0.28 | 1.18 |
| 6.30 | 0.19 | 0.87 |
| 6.40 | 0.17 | 0.54 |
| 6.50 | 0.20 | 0.35 |
| 6.60 | 0.22 | 0.22 |
| 6.70 | 0.20 | 0.05 |
| 6.80 | 0.12 | −0.16 |
| 6.90 | −0.02 | −0.33 |
| 7.00 | −0.22 | −0.50 |
| 7.10 | −0.42 | −0.67 |
| 7.20 | −0.57 | −0.76 |
| 7.30 | −0.57 | −0.70 |
| 7.40 | −0.39 | −0.48 |
| 7.50 | −0.06 | −0.18 |
| 7.60 | 0.30 | 0.15 |
| 7.70 | 0.47 | 0.30 |
| 7.80 | 0.32 | 0.15 |
| 7.90 | 0.03 | −0.08 |
| 8.00 | −0.15 | −0.16 |

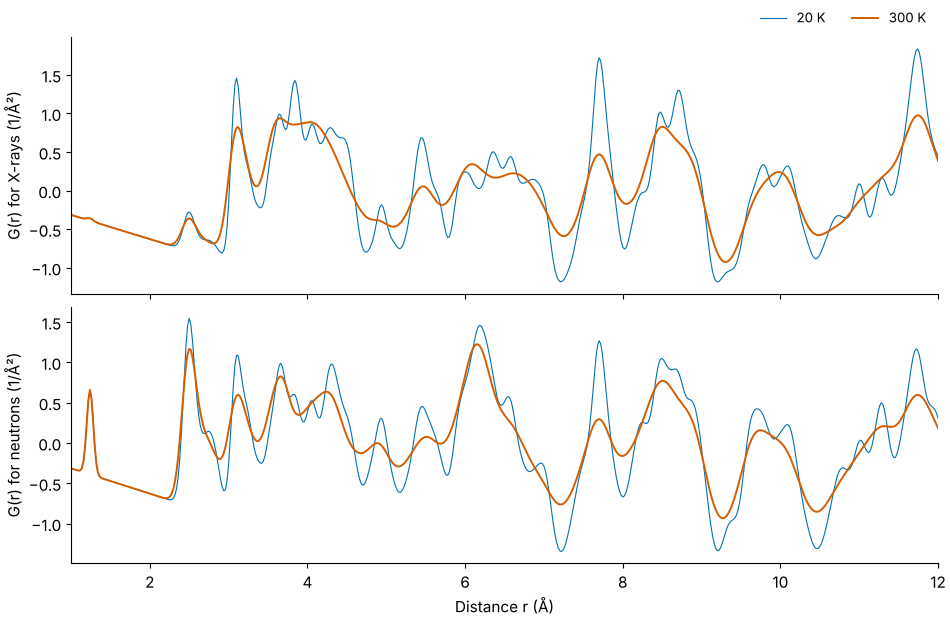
The reduced pair distribution function of F1 at 20 and 300 K, weighted for X-rays and for neutrons. The peaks' widths come from harmonic vibration alone, with no instrument's blur.

### Kinetic energies and isotopes

An atom's kinetic energy K is half of its share of every mode's energy, and its mean force constant is its mass times its mean square angular frequency. K exceeds the classical 3kT/2 by an amount that, when hot, goes as the force constant over the mass, so among one element's sites the stiffest draws the heavy isotopes most. Modes too soft to count elsewhere are given their classical energy here. For a nominal isotope one unit heavier than the element's mean mass m, whether or not it has one, ln β = (K/kT − 3/2)/(m + 1), to first order in the mass. For the first site below at 300 K that is (47.730/25.852 − 1.5)/(14.01 + 1) = 23.08×10⁻³. Between two phases at equilibrium the difference of their 1000 ln β is the vibrational part of the fractionation, per thousand. In the heaviest elements the nucleus's size matters more.

| Element | Atoms | Nearest neighbour (Å) | K at 20 K (meV) | K at 300 K | K at 600 K | Force constant (N/m) | 1000 ln β at 300 K | At 600 K |
| --- | --- | --- | --- | --- | --- | --- | --- | --- |
| N | 2 | 2.456 | 32.502 | 47.730 | 82.200 | 104 | 23.08 | 5.99 |
| N | 2 | 1.243 | 43.623 | 59.578 | 90.940 | 342 | 53.61 | 17.25 |
| N | 2 | 2.465 | 31.016 | 47.064 | 81.848 | 96 | 21.36 | 5.53 |
| N | 2 | 1.243 | 44.016 | 59.758 | 91.042 | 345 | 54.08 | 17.38 |
| As | 2 | 3.054 | 10.072 | 39.750 | 78.045 | 58 | 0.50 | 0.12 |
| As | 2 | 3.100 | 10.131 | 39.772 | 78.056 | 59 | 0.51 | 0.13 |
| As | 2 | 3.056 | 10.307 | 39.805 | 78.073 | 62 | 0.52 | 0.13 |
| As | 2 | 3.061 | 10.256 | 39.785 | 78.063 | 60 | 0.51 | 0.13 |
| Rb | 2 | 3.399 | 4.771 | 38.971 | 77.653 | 13 | 0.09 | 0.02 |
| Rb | 2 | 3.176 | 5.430 | 39.050 | 77.692 | 18 | 0.12 | 0.03 |
| Rb | 2 | 3.433 | 4.574 | 38.950 | 77.642 | 12 | 0.08 | 0.02 |
| Rb | 2 | 3.673 | 4.852 | 38.973 | 77.654 | 13 | 0.09 | 0.02 |
| Rb | 2 | 3.393 | 4.698 | 38.964 | 77.649 | 13 | 0.08 | 0.02 |
| Rb | 2 | 3.266 | 5.419 | 39.042 | 77.689 | 18 | 0.12 | 0.03 |
| Rb | 2 | 3.368 | 4.844 | 38.981 | 77.657 | 14 | 0.09 | 0.02 |
| Rb | 2 | 3.133 | 5.475 | 39.038 | 77.686 | 18 | 0.12 | 0.03 |
| Sr | 2 | 2.456 | 10.559 | 39.925 | 78.135 | 81 | 0.50 | 0.13 |
| Sr | 2 | 2.490 | 11.479 | 40.131 | 78.240 | 95 | 0.59 | 0.15 |
| Sr | 2 | 2.594 | 11.554 | 40.077 | 78.212 | 92 | 0.57 | 0.14 |
| Sr | 2 | 2.499 | 12.189 | 40.237 | 78.293 | 103 | 0.64 | 0.16 |
| Sr | 2 | 2.484 | 11.459 | 40.129 | 78.238 | 95 | 0.59 | 0.15 |
| Sr | 2 | 2.465 | 10.509 | 39.916 | 78.131 | 80 | 0.50 | 0.13 |
| Sr | 2 | 2.485 | 10.570 | 39.912 | 78.128 | 80 | 0.50 | 0.12 |
| Sr | 2 | 2.497 | 11.502 | 40.067 | 78.207 | 91 | 0.56 | 0.14 |

## Limits

As a test, six supercells were drawn from the harmonic phonons' own distribution of displacements, with zero-point motion. This is the rms force that the harmonic constants miss in them, as a share of the whole, at the first of 100, 300 and 600 K where it passes 40%. The test's supercell is smaller than the phonons', and has harmonic constants of its own. A large share need not shift an element's mean frequency much.

| T (K) | All atoms of F1 | N | As | Rb | Sr |
| --- | --- | --- | --- | --- | --- |
| 300 | 34% | 36% | 36% | 43% | 24% |
| 600 | 46% | 47% | 48% | 59% | 38% |

The motion is harmonic, so the peaks are symmetric. These values have no error bar of their own. In F1 46% of the rms force at 600 K isn't harmonic, so its values at that temperature and above are rough. For Rb in F1 43% of the rms force isn't harmonic at 300 K, so that element's motion is rough from there. No separate long-range electric term is added to the phonons, so the splitting of longitudinal from transverse optical modes is missing at Γ and rough near it.
